# The search for the structures of Cs8Sr2Mn2HgPb3Br24

The nominal charges in Cs8Sr2Mn2HgPb3Br24 are Cs +1, Sr +2, Mn +2, Hg +2, Pb +2 and Br -1. A search relaxed 27531 starts, in cells of up to 40 atoms, and found 1898 distinct states, numbered from the lowest. These energies come from a learned interatomic potential, not from DFT, and are for static structures at zero pressure. They are in meV per atom above the lowest state. A structure is given by its space group, its conventional cell in Å and degrees, and one atom of each site, with its Wyckoff position and fractional coordinates. Wave vectors and meshes refer to the primitive cell that was calculated, which isn't always the one printed. An atom's neighbours are those within 1.2 times the distance of its nearest, with each distance scaled by the two atoms' covalent radii, and any within the sum of those radii.

## The course of the search

Of the states, 175 lie within 5 meV/atom of the lowest, 251 within 10, 915 within 25, 1612 within 50 and 1898 within 100. After the first search, 3 more lineages each began from starts of their own, and then all were merged. Before the merger the first search ended at +0.1 meV/atom, and the others at +0.1, +0.3 and 0.0. No start reached the lowest state directly: it came from changing or reordering another. Within 50 meV/atom of it, starts reached 1608 states, 1178 of them only once and 153 twice. By the Chao1 estimate about 4502 more in that range were missed.

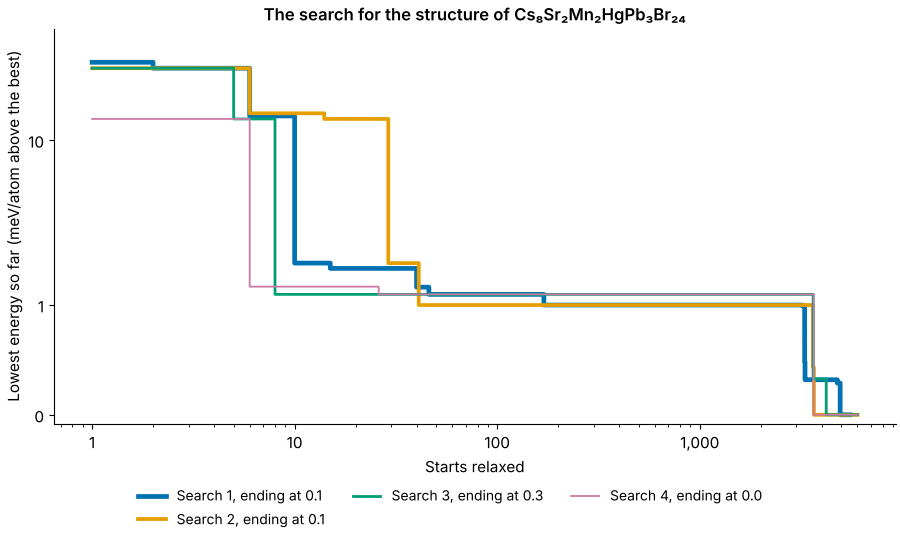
The lowest energy against the number of starts in 4 independent searches, which ended at 0.1, 0.1, 0.3 and 0.0 meV/atom above the lowest state. The curves use each state's final energy, so a curve can fall below the end that its search recorded. They were then merged, and 3,960 more starts, not shown, found nothing lower. The energy axis is linear up to 1 meV/atom and logarithmic above.

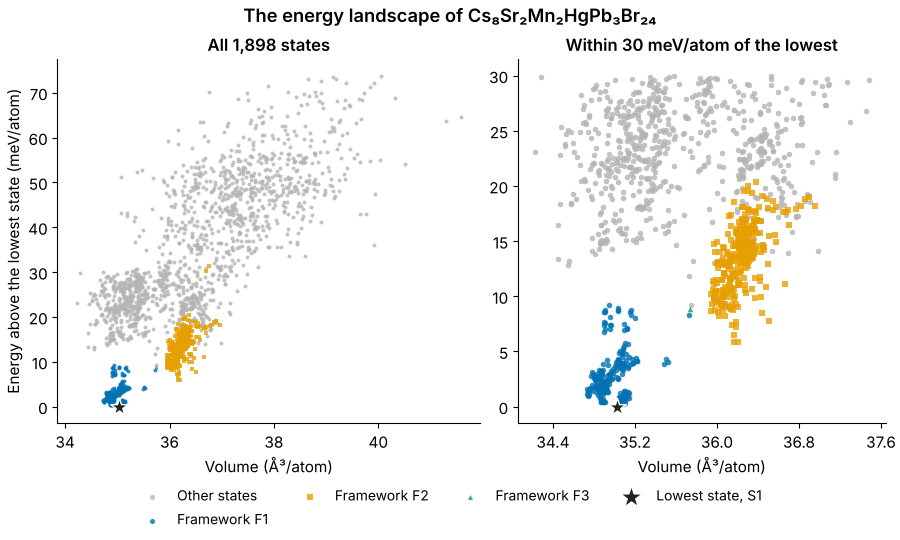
The energy and volume of the 1,898 states that the search relaxed fully, of which 1,147 lie within 30 meV/atom of the lowest. The lowest, S1, has space group P1 and 35.02 Å³/atom. Only the lower starts were followed to the end, so high states are under-counted. A framework's colour marks any state that loosely matches its geometry, in a cell of any size.

## The low-lying structures

S1, with 40 atoms in the cell that was calculated:
P1; a 8.951, b 10.586, c 16.312, α 89.1, β 89.9, γ 65.0
Cs 0.666 0.917 0.666
Cs 0.334 0.072 0.331
Cs 0.922 0.419 0.821
Cs 0.088 0.587 0.176
Cs 0.163 0.931 0.668
Cs 0.842 0.076 0.335
Cs 0.415 0.418 0.821
Cs 0.578 0.588 0.173
Sr 0.041 0.171 0.064
Sr 0.803 0.648 0.445
Mn 0.207 0.338 0.558
Mn 0.279 0.662 0.456
Hg 0.699 0.319 0.549
Pb 0.955 0.840 0.937
Pb 0.459 0.840 0.933
Pb 0.547 0.161 0.064
Br 0.902 0.968 0.117
Br 0.100 0.047 0.888
Br 0.165 0.470 0.406
Br 0.902 0.518 0.610
Br 0.026 0.709 0.784
Br 0.969 0.312 0.223
Br 0.276 0.212 0.700
Br 0.727 0.796 0.286
Br 0.973 0.831 0.502
Br 0.050 0.187 0.498
Br 0.212 0.343 0.998
Br 0.794 0.660 0.999
Br 0.384 0.966 0.113
Br 0.612 0.039 0.879
Br 0.624 0.455 0.412
Br 0.341 0.522 0.598
Br 0.524 0.701 0.781
Br 0.480 0.295 0.216
Br 0.764 0.221 0.693
Br 0.246 0.768 0.310
Br 0.450 0.808 0.505
Br 0.519 0.164 0.500
Br 0.700 0.342 0.996
Br 0.298 0.664 0.998
Cs has 9 Br at 3.54–4.11 Å; Sr has 6 Br at 2.93–3.14 Å; Mn has 6 Br at 2.58–3.03 Å; Hg has 4 Br at 2.51–2.98 Å; Pb has 6 Br at 2.80–3.26 Å.
Volume 35.02 Å³/atom. Energy 0.0 meV/atom.
By those neighbours, the Cs polyhedra share corners, edges and faces with one another and form a three-dimensional network; no two Sr share an anion; the Mn polyhedra share edges with one another and form isolated groups; no two Hg share an anion; the Pb polyhedra share edges with one another and form chains. All the bonds between cations and anions together form a three-dimensional network.

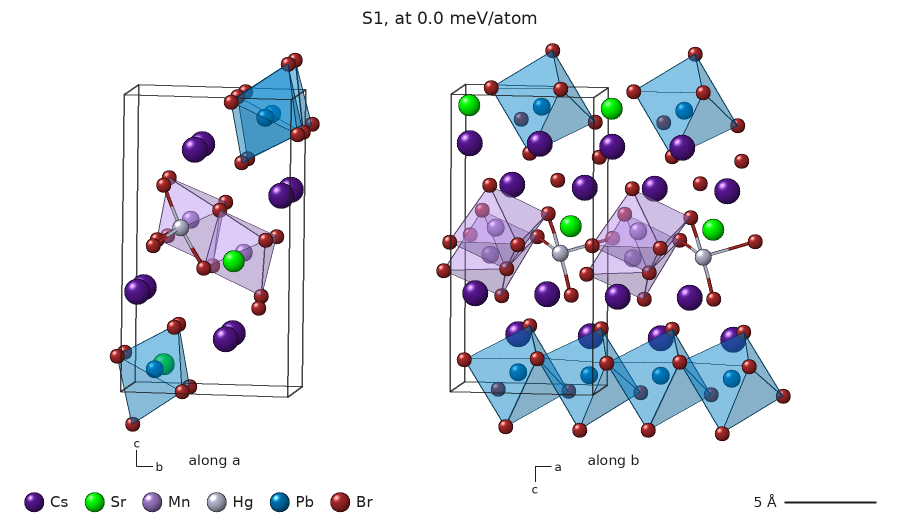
S1, at 0.0 meV/atom, seen along a (left) and along b (right), with its conventional cell outlined. Polyhedra are drawn round Mn and Pb, and the bonds of Cs and Sr are left out.

S2, with 40 atoms in the cell that was calculated:
P1; a 8.977, b 10.605, c 16.269, α 88.8, β 89.9, γ 65.0
Cs 0.566 0.089 0.345
Cs 0.394 0.937 0.676
Cs 0.326 0.588 0.186
Cs 0.663 0.421 0.830
Cs 0.077 0.080 0.339
Cs 0.908 0.925 0.669
Cs 0.819 0.586 0.188
Cs 0.154 0.421 0.831
Sr 0.201 0.834 0.943
Sr 0.286 0.166 0.073
Mn 0.542 0.678 0.451
Mn 0.930 0.351 0.552
Hg 0.064 0.668 0.452
Pb 0.781 0.168 0.069
Pb 0.451 0.350 0.566
Pb 0.702 0.841 0.943
Br 0.861 0.035 0.889
Br 0.138 0.961 0.117
Br 0.620 0.535 0.603
Br 0.402 0.494 0.400
Br 0.717 0.297 0.222
Br 0.270 0.696 0.783
Br 0.471 0.796 0.306
Br 0.518 0.206 0.723
Br 0.786 0.179 0.506
Br 0.229 0.827 0.510
Br 0.543 0.664 0.009
Br 0.446 0.345 0.004
Br 0.340 0.043 0.900
Br 0.632 0.969 0.126
Br 0.065 0.553 0.592
Br 0.846 0.484 0.409
Br 0.210 0.309 0.230
Br 0.764 0.710 0.790
Br 0.968 0.786 0.315
Br 0.000 0.239 0.697
Br 0.243 0.202 0.503
Br 0.670 0.842 0.509
Br 0.032 0.662 0.011
Br 0.945 0.342 0.007
Cs has 9 Br at 3.54–4.07 Å; Sr has 6 Br at 2.93–3.11 Å; Mn has 6 Br at 2.58–2.95 Å; Hg has 4 Br at 2.51–2.94 Å; Pb has 6 Br at 2.81–3.25 Å.
Volume 35.08 Å³/atom. Energy +0.2 meV/atom.
By those neighbours, the Cs polyhedra share corners, edges and faces with one another and form a three-dimensional network; the Sr polyhedra share edges with one another and form isolated groups; the Mn polyhedra share edges with one another and form isolated groups; no two Hg share an anion; the Pb polyhedra share edges with one another and form isolated groups. All the bonds between cations and anions together form a three-dimensional network.

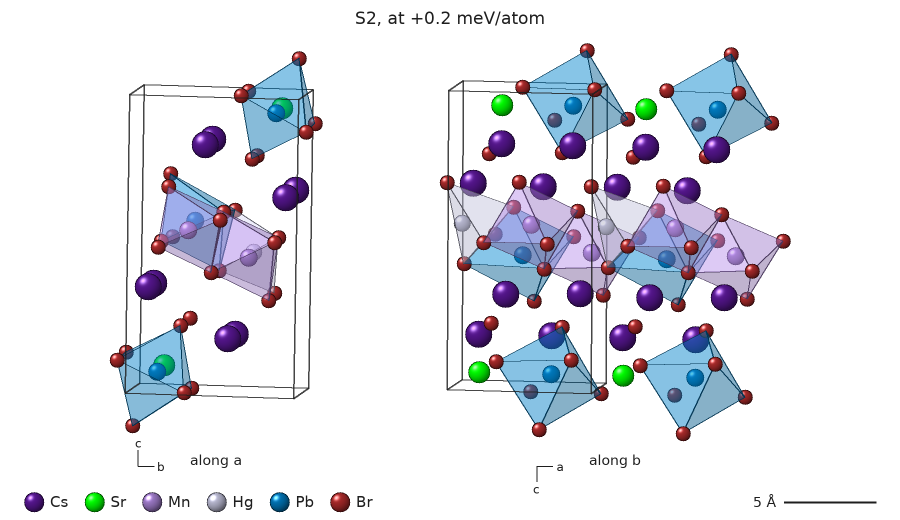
S2, at +0.2 meV/atom, seen along a (left) and along b (right), with its conventional cell outlined. Polyhedra are drawn round Mn, Hg and Pb, and the bonds of Cs and Sr are left out.

S3, with 40 atoms in the cell that was calculated:
P1; a 8.965, b 10.595, c 16.289, α 88.9, β 90.0, γ 65.0
Cs 0.577 0.085 0.336
Cs 0.405 0.928 0.668
Cs 0.340 0.579 0.180
Cs 0.674 0.412 0.822
Cs 0.090 0.072 0.333
Cs 0.919 0.919 0.664
Cs 0.832 0.580 0.180
Cs 0.166 0.412 0.824
Sr 0.213 0.826 0.936
Sr 0.297 0.158 0.066
Mn 0.544 0.665 0.443
Mn 0.942 0.342 0.545
Hg 0.032 0.673 0.450
Pb 0.793 0.160 0.061
Pb 0.461 0.345 0.557
Pb 0.714 0.833 0.936
Br 0.873 0.028 0.882
Br 0.150 0.953 0.110
Br 0.633 0.528 0.596
Br 0.417 0.485 0.393
Br 0.732 0.289 0.215
Br 0.281 0.689 0.776
Br 0.484 0.789 0.300
Br 0.528 0.199 0.715
Br 0.799 0.171 0.499
Br 0.236 0.815 0.503
Br 0.555 0.656 0.002
Br 0.459 0.337 0.997
Br 0.351 0.035 0.892
Br 0.644 0.961 0.119
Br 0.076 0.544 0.587
Br 0.858 0.477 0.402
Br 0.222 0.302 0.223
Br 0.775 0.702 0.783
Br 0.982 0.779 0.308
Br 0.012 0.229 0.690
Br 0.256 0.193 0.496
Br 0.683 0.833 0.500
Br 0.044 0.654 0.004
Br 0.957 0.335 0.999
Cs has 9 Br at 3.54–4.08 Å; Sr has 6 Br at 2.93–3.11 Å; Mn has 6 Br at 2.58–2.95 Å; Hg has 4 Br at 2.51–2.99 Å; Pb has 6 Br at 2.81–3.24 Å.
Volume 35.05 Å³/atom. Energy +0.2 meV/atom.
By those neighbours, the Cs polyhedra share corners, edges and faces with one another and form a three-dimensional network; the Sr polyhedra share edges with one another and form isolated groups; the Mn polyhedra share edges with one another and form isolated groups; no two Hg share an anion; the Pb polyhedra share edges with one another and form isolated groups. All the bonds between cations and anions together form a three-dimensional network.

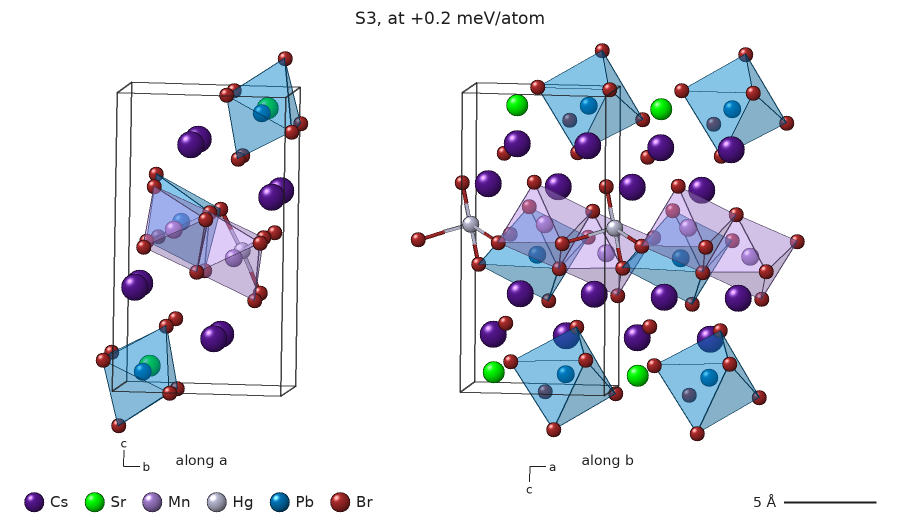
S3, at +0.2 meV/atom, seen along a (left) and along b (right), with its conventional cell outlined. Polyhedra are drawn round Mn and Pb, and the bonds of Cs and Sr are left out.

S4, with 40 atoms in the cell that was calculated:
P1; a 8.978, b 10.594, c 16.884, α 82.5, β 74.8, γ 65.0
Cs 0.078 0.419 0.162
Cs 0.419 0.582 0.837
Cs 0.750 0.924 0.318
Cs 0.750 0.085 0.678
Cs 0.580 0.426 0.167
Cs 0.919 0.571 0.832
Cs 0.258 0.917 0.321
Cs 0.241 0.089 0.675
Sr 0.737 0.342 0.434
Sr 0.757 0.673 0.563
Mn 0.697 0.830 0.056
Mn 0.809 0.156 0.955
Hg 0.209 0.841 0.054
Pb 0.239 0.339 0.437
Pb 0.257 0.667 0.564
Pb 0.336 0.157 0.940
Br 0.045 0.165 0.500
Br 0.448 0.844 0.497
Br 0.561 0.681 0.997
Br 0.948 0.306 0.004
Br 0.597 0.465 0.608
Br 0.906 0.547 0.389
Br 0.165 0.954 0.915
Br 0.347 0.013 0.106
Br 0.888 0.199 0.277
Br 0.606 0.810 0.723
Br 0.672 0.711 0.200
Br 0.838 0.269 0.810
Br 0.542 0.163 0.502
Br 0.959 0.846 0.497
Br 0.017 0.666 0.998
Br 0.470 0.328 0.000
Br 0.073 0.471 0.616
Br 0.416 0.540 0.382
Br 0.708 0.972 0.903
Br 0.785 0.024 0.098
Br 0.375 0.210 0.284
Br 0.121 0.797 0.717
Br 0.163 0.721 0.192
Br 0.338 0.302 0.784
Cs has 9 Br at 3.53–4.10 Å; Sr has 6 Br at 2.93–3.11 Å; Mn has 6 Br at 2.58–2.95 Å; Hg has 4 Br at 2.51–2.93 Å; Pb has 6 Br at 2.81–3.25 Å.
Volume 35.11 Å³/atom. Energy +0.3 meV/atom.
By those neighbours, the Cs polyhedra share corners, edges and faces with one another and form a three-dimensional network; the Sr polyhedra share edges with one another and form isolated groups; the Mn polyhedra share edges with one another and form isolated groups; no two Hg share an anion; the Pb polyhedra share edges with one another and form isolated groups. All the bonds between cations and anions together form a three-dimensional network.

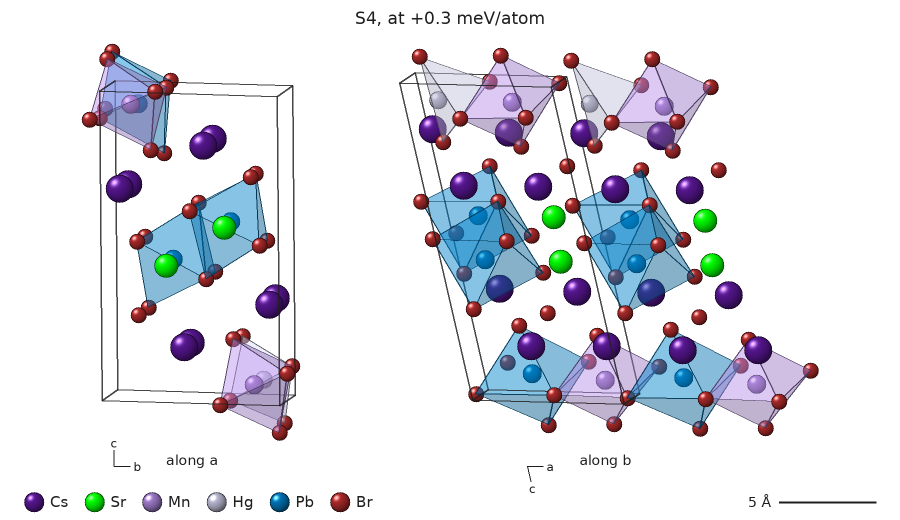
S4, at +0.3 meV/atom, seen along a (left) and along b (right), with its conventional cell outlined. Polyhedra are drawn round Mn, Hg and Pb, and the bonds of Cs and Sr are left out.

S5, with 40 atoms in the cell that was calculated:
P1; a 8.957, b 10.595, c 16.301, α 89.0, β 89.9, γ 65.0
Cs 0.667 0.914 0.667
Cs 0.336 0.067 0.332
Cs 0.923 0.418 0.823
Cs 0.088 0.586 0.177
Cs 0.167 0.926 0.668
Cs 0.842 0.074 0.336
Cs 0.415 0.419 0.820
Cs 0.579 0.586 0.174
Sr 0.804 0.646 0.446
Sr 0.455 0.843 0.935
Mn 0.207 0.333 0.558
Mn 0.280 0.659 0.455
Hg 0.695 0.319 0.550
Pb 0.956 0.842 0.939
Pb 0.038 0.174 0.065
Pb 0.548 0.164 0.066
Br 0.904 0.970 0.121
Br 0.106 0.044 0.885
Br 0.165 0.468 0.405
Br 0.905 0.515 0.610
Br 0.025 0.709 0.787
Br 0.972 0.305 0.221
Br 0.278 0.209 0.700
Br 0.728 0.793 0.286
Br 0.975 0.828 0.503
Br 0.052 0.184 0.497
Br 0.213 0.343 0.000
Br 0.796 0.665 0.003
Br 0.387 0.963 0.109
Br 0.606 0.040 0.883
Br 0.628 0.452 0.412
Br 0.343 0.518 0.597
Br 0.528 0.696 0.779
Br 0.479 0.295 0.219
Br 0.766 0.219 0.693
Br 0.245 0.767 0.310
Br 0.450 0.804 0.505
Br 0.520 0.161 0.500
Br 0.698 0.346 0.998
Br 0.293 0.665 0.001
Cs has 9 Br at 3.53–4.12 Å; Sr has 6 Br at 2.93–3.14 Å; Mn has 6 Br at 2.58–3.05 Å; Hg has 3 Br at 2.51–2.86 Å; Pb has 6 Br at 2.81–3.24 Å.
Volume 35.04 Å³/atom. Energy +0.3 meV/atom.
By those neighbours, the Cs polyhedra share corners, edges and faces with one another and form a three-dimensional network; no two Sr share an anion; the Mn polyhedra share edges with one another and form isolated groups; no two Hg share an anion; the Pb polyhedra share edges with one another and form chains. All the bonds between cations and anions together form a three-dimensional network.

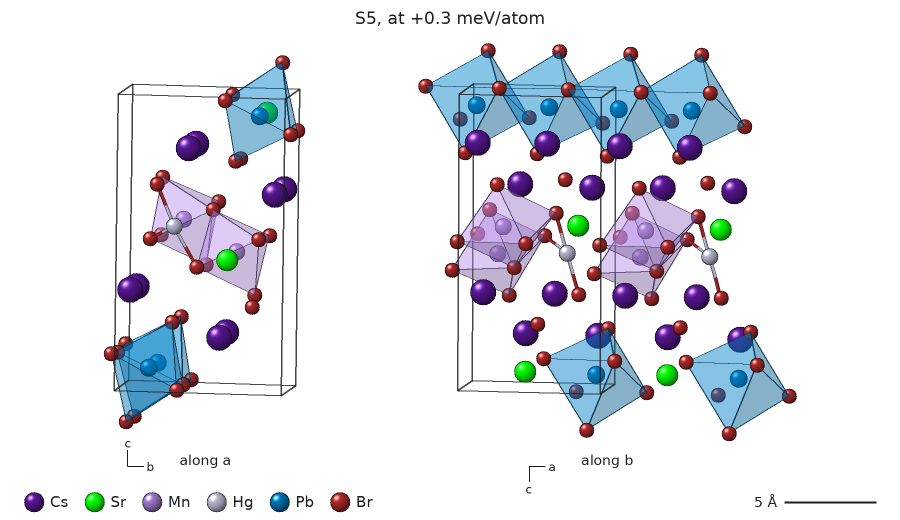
S5, at +0.3 meV/atom, seen along a (left) and along b (right), with its conventional cell outlined. Polyhedra are drawn round Mn and Pb, and the bonds of Cs and Sr are left out.

S6, with 40 atoms in the cell that was calculated:
P1; a 8.964, b 10.590, c 16.900, α 82.5, β 74.7, γ 65.0
Cs 0.829 0.919 0.164
Cs 0.010 0.410 0.324
Cs 0.500 0.576 0.681
Cs 0.670 0.073 0.833
Cs 0.333 0.927 0.166
Cs 0.502 0.414 0.321
Cs 0.991 0.581 0.679
Cs 0.170 0.082 0.836
Sr 0.493 0.825 0.436
Sr 0.513 0.157 0.565
Mn 0.566 0.665 0.942
Mn 0.443 0.341 0.045
Hg 0.063 0.672 0.949
Pb 0.011 0.160 0.562
Pb 0.916 0.344 0.056
Pb 0.994 0.832 0.435
Br 0.086 0.543 0.086
Br 0.914 0.198 0.214
Br 0.802 0.655 0.502
Br 0.781 0.170 0.999
Br 0.696 0.816 0.002
Br 0.344 0.952 0.610
Br 0.874 0.289 0.715
Br 0.644 0.689 0.276
Br 0.178 0.028 0.383
Br 0.464 0.475 0.902
Br 0.708 0.336 0.497
Br 0.576 0.789 0.799
Br 0.542 0.527 0.095
Br 0.413 0.229 0.190
Br 0.291 0.653 0.503
Br 0.303 0.192 0.995
Br 0.234 0.831 0.000
Br 0.834 0.959 0.617
Br 0.363 0.300 0.722
Br 0.130 0.701 0.282
Br 0.654 0.034 0.391
Br 0.902 0.485 0.893
Br 0.206 0.334 0.499
Br 0.085 0.779 0.807
Cs has 9 Br at 3.53–4.06 Å; Sr has 6 Br at 2.93–3.11 Å; Mn has 6 Br at 2.58–2.96 Å; Hg has 3 Br at 2.51–2.92 Å; Pb has 6 Br at 2.81–3.23 Å.
Volume 35.07 Å³/atom. Energy +0.3 meV/atom.
By those neighbours, the Cs polyhedra share corners, edges and faces with one another and form a three-dimensional network; the Sr polyhedra share edges with one another and form isolated groups; the Mn polyhedra share edges with one another and form isolated groups; no two Hg share an anion; the Pb polyhedra share edges with one another and form isolated groups. All the bonds between cations and anions together form a three-dimensional network.

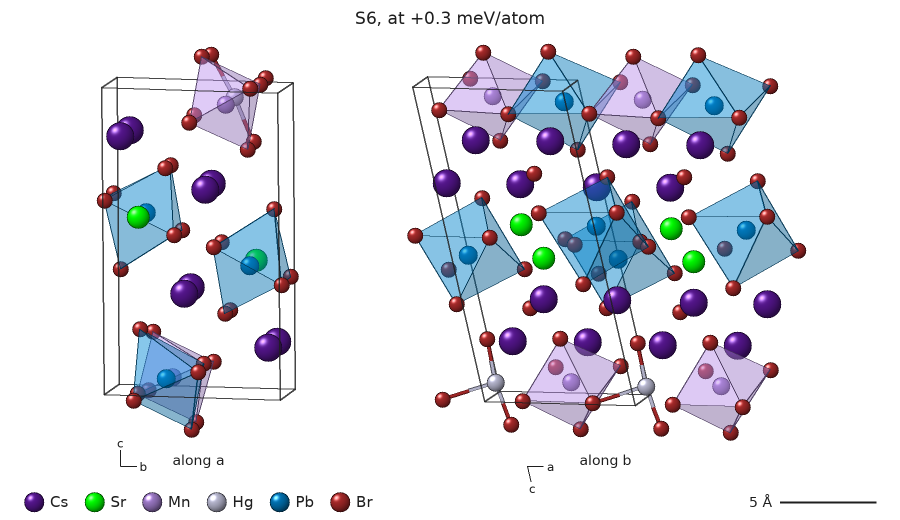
S6, at +0.3 meV/atom, seen along a (left) and along b (right), with its conventional cell outlined. Polyhedra are drawn round Mn and Pb, and the bonds of Cs and Sr are left out.

S7, with 40 atoms in the cell that was calculated:
P1; a 8.905, b 10.570, c 16.336, α 90.5, β 90.2, γ 114.9
Cs 0.916 0.579 0.172
Cs 0.091 0.420 0.829
Cs 0.673 0.092 0.333
Cs 0.334 0.920 0.676
Cs 0.405 0.573 0.172
Cs 0.573 0.409 0.832
Cs 0.160 0.083 0.327
Cs 0.836 0.921 0.675
Sr 0.212 0.666 0.440
Sr 0.036 0.834 0.937
Mn 0.958 0.162 0.050
Mn 0.291 0.336 0.561
Hg 0.539 0.824 0.951
Pb 0.792 0.345 0.568
Pb 0.705 0.663 0.440
Pb 0.451 0.159 0.060
Br 0.042 0.838 0.506
Br 0.978 0.181 0.505
Br 0.802 0.322 0.000
Br 0.211 0.667 0.006
Br 0.170 0.529 0.608
Br 0.866 0.470 0.386
Br 0.386 0.028 0.889
Br 0.633 0.960 0.089
Br 0.284 0.809 0.281
Br 0.727 0.203 0.717
Br 0.003 0.274 0.195
Br 0.964 0.687 0.777
Br 0.555 0.851 0.503
Br 0.448 0.178 0.504
Br 0.274 0.325 0.002
Br 0.698 0.648 0.004
Br 0.598 0.522 0.613
Br 0.349 0.454 0.402
Br 0.896 0.043 0.900
Br 0.085 0.977 0.104
Br 0.766 0.797 0.286
Br 0.228 0.212 0.701
Br 0.523 0.298 0.217
Br 0.491 0.722 0.807
Cs has 9 Br at 3.55–4.16 Å; Sr has 6 Br at 2.95–3.07 Å; Mn has 6 Br at 2.58–2.87 Å; Hg has 4 Br at 2.54–2.90 Å; Pb has 6 Br at 2.80–3.22 Å.
Volume 34.87 Å³/atom. Energy +0.4 meV/atom.
By those neighbours, the Cs polyhedra share corners, edges and faces with one another and form a three-dimensional network; no two Sr share an anion; no two Mn share an anion; no two Hg share an anion; the Pb polyhedra share edges with one another and form isolated groups. All the bonds between cations and anions together form a three-dimensional network.

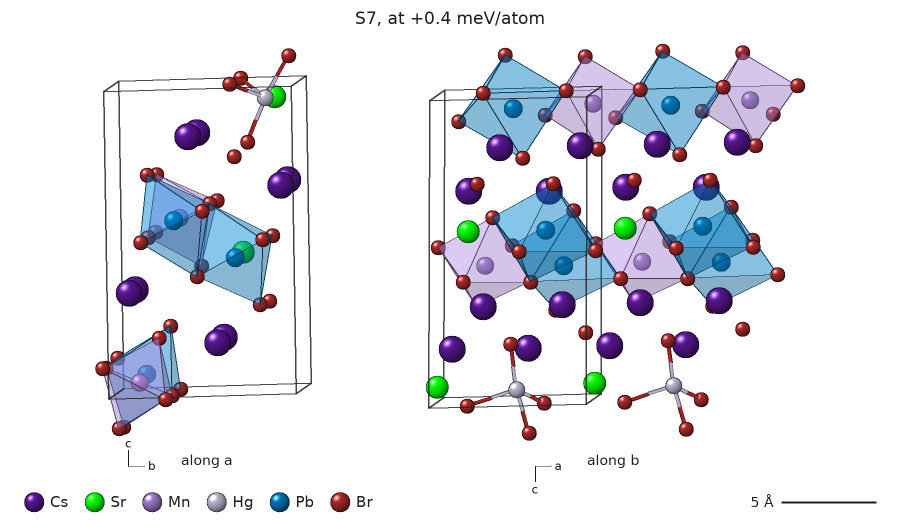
S7, at +0.4 meV/atom, seen along a (left) and along b (right), with its conventional cell outlined. Polyhedra are drawn round Mn and Pb, and the bonds of Cs and Sr are left out.

S8, with 40 atoms in the cell that was calculated:
P1; a 8.911, b 10.568, c 16.339, α 90.5, β 90.1, γ 114.9
Cs 0.419 0.580 0.171
Cs 0.592 0.421 0.829
Cs 0.176 0.093 0.333
Cs 0.836 0.923 0.676
Cs 0.906 0.570 0.173
Cs 0.074 0.411 0.831
Cs 0.662 0.086 0.327
Cs 0.338 0.924 0.676
Sr 0.715 0.668 0.440
Sr 0.952 0.153 0.059
Mn 0.464 0.166 0.049
Mn 0.793 0.338 0.562
Hg 0.046 0.819 0.951
Pb 0.537 0.831 0.935
Pb 0.294 0.346 0.568
Pb 0.207 0.664 0.440
Br 0.671 0.531 0.609
Br 0.369 0.472 0.387
Br 0.394 0.039 0.900
Br 0.587 0.979 0.104
Br 0.786 0.810 0.281
Br 0.228 0.204 0.717
Br 0.504 0.274 0.195
Br 0.467 0.689 0.777
Br 0.716 0.671 0.005
Br 0.305 0.322 0.998
Br 0.480 0.182 0.506
Br 0.544 0.839 0.506
Br 0.101 0.523 0.614
Br 0.850 0.455 0.404
Br 0.884 0.028 0.889
Br 0.132 0.961 0.089
Br 0.267 0.797 0.286
Br 0.730 0.214 0.701
Br 0.026 0.298 0.218
Br 0.992 0.724 0.805
Br 0.198 0.646 0.004
Br 0.772 0.326 0.000
Br 0.950 0.180 0.505
Br 0.057 0.852 0.503
Cs has 9 Br at 3.53–4.18 Å; Sr has 6 Br at 2.93–3.12 Å; Mn has 6 Br at 2.58–2.92 Å; Hg has 4 Br at 2.55–2.83 Å; Pb has 6 Br at 2.81–3.21 Å.
Volume 34.88 Å³/atom. Energy +0.4 meV/atom.
By those neighbours, the Cs polyhedra share corners, edges and faces with one another and form a three-dimensional network; no two Sr share an anion; no two Mn share an anion; no two Hg share an anion; the Pb polyhedra share edges with one another and form isolated groups. All the bonds between cations and anions together form a three-dimensional network.

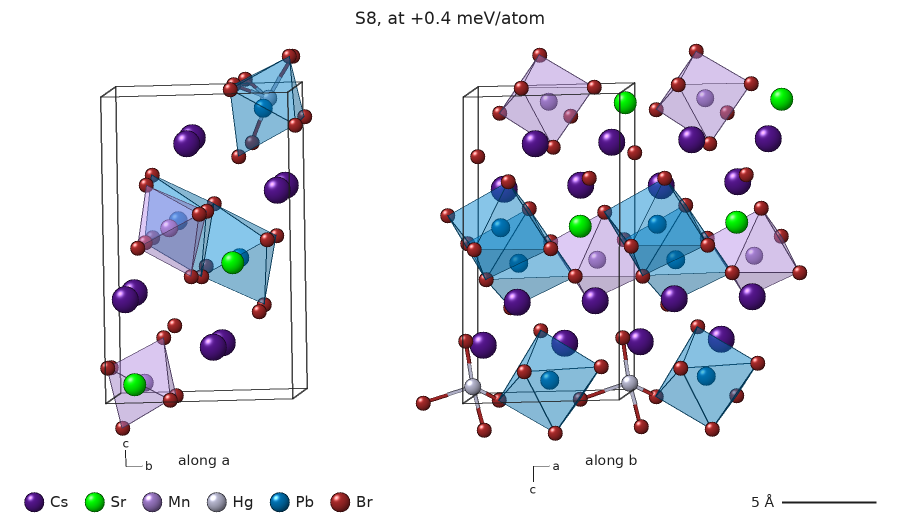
S8, at +0.4 meV/atom, seen along a (left) and along b (right), with its conventional cell outlined. Polyhedra are drawn round Mn and Pb, and the bonds of Cs and Sr are left out.

S9, with 40 atoms in the cell that was calculated:
P1; a 8.909, b 10.563, c 16.345, α 89.2, β 89.9, γ 65.2
Cs 0.083 0.590 0.332
Cs 0.333 0.077 0.177
Cs 0.915 0.418 0.669
Cs 0.666 0.911 0.830
Cs 0.577 0.580 0.330
Cs 0.834 0.080 0.175
Cs 0.417 0.424 0.669
Cs 0.172 0.919 0.825
Sr 0.205 0.342 0.941
Sr 0.703 0.335 0.940
Mn 0.291 0.666 0.060
Mn 0.454 0.837 0.550
Hg 0.538 0.168 0.447
Pb 0.044 0.168 0.435
Pb 0.792 0.662 0.067
Pb 0.960 0.842 0.560
Br 0.396 0.957 0.399
Br 0.167 0.477 0.109
Br 0.577 0.039 0.588
Br 0.854 0.532 0.887
Br 0.200 0.348 0.501
Br 0.978 0.824 0.003
Br 0.769 0.679 0.499
Br 0.042 0.167 0.009
Br 0.970 0.312 0.278
Br 0.723 0.798 0.218
Br 0.025 0.701 0.716
Br 0.281 0.203 0.783
Br 0.887 0.972 0.387
Br 0.604 0.475 0.108
Br 0.145 0.019 0.604
Br 0.354 0.548 0.903
Br 0.706 0.330 0.503
Br 0.447 0.825 0.005
Br 0.300 0.675 0.501
Br 0.546 0.150 0.004
Br 0.479 0.279 0.305
Br 0.231 0.786 0.201
Br 0.521 0.723 0.695
Br 0.774 0.193 0.781
Cs has 9 Br at 3.55–4.14 Å; Sr has 6 Br at 2.92–3.08 Å; Mn has 6 Br at 2.58–2.86 Å; Hg has 4 Br at 2.55–2.95 Å; Pb has 6 Br at 2.80–3.21 Å.
Volume 34.90 Å³/atom. Energy +0.4 meV/atom.
By those neighbours, the Cs polyhedra share corners, edges and faces with one another and form a three-dimensional network; the Sr polyhedra share edges with one another and form chains; no two Mn share an anion; no two Hg share an anion; the Pb polyhedra share edges with one another and form isolated groups. All the bonds between cations and anions together form a three-dimensional network.

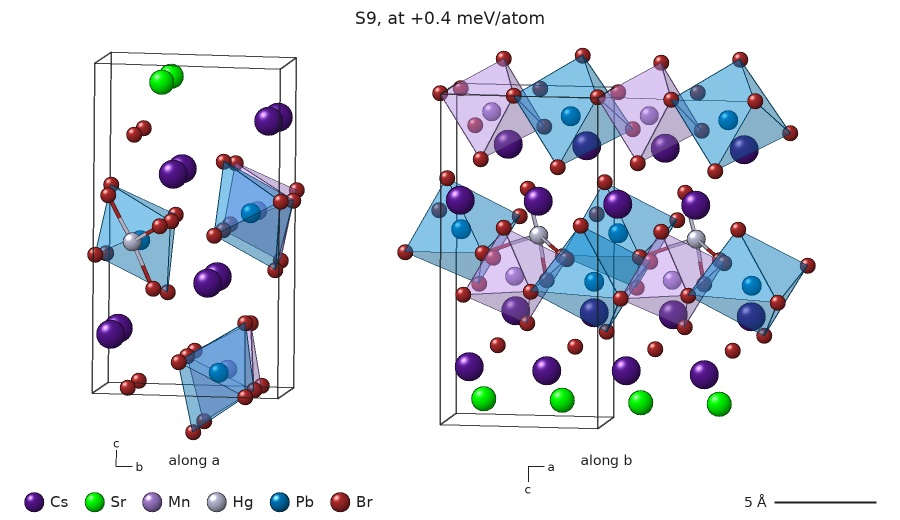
S9, at +0.4 meV/atom, seen along a (left) and along b (right), with its conventional cell outlined. Polyhedra are drawn round Mn and Pb, and the bonds of Cs and Sr are left out.

S10, with 40 atoms in the cell that was calculated:
P1; a 8.907, b 10.559, c 16.921, α 84.3, β 74.8, γ 65.3
Cs 0.920 0.083 0.329
Cs 0.576 0.923 0.675
Cs 0.754 0.575 0.171
Cs 0.750 0.409 0.830
Cs 0.408 0.091 0.327
Cs 0.078 0.918 0.674
Cs 0.246 0.576 0.170
Cs 0.258 0.419 0.829
Sr 0.815 0.664 0.439
Sr 0.735 0.834 0.935
Mn 0.272 0.163 0.049
Mn 0.676 0.336 0.561
Hg 0.240 0.823 0.950
Pb 0.762 0.160 0.059
Pb 0.322 0.662 0.438
Pb 0.172 0.344 0.567
Br 0.449 0.325 0.001
Br 0.040 0.668 0.005
Br 0.442 0.851 0.500
Br 0.017 0.180 0.504
Br 0.404 0.043 0.899
Br 0.128 0.960 0.088
Br 0.774 0.528 0.607
Br 0.696 0.453 0.401
Br 0.131 0.274 0.194
Br 0.366 0.722 0.806
Br 0.826 0.808 0.280
Br 0.669 0.212 0.700
Br 0.981 0.322 0.999
Br 0.549 0.649 0.003
Br 0.953 0.836 0.506
Br 0.546 0.178 0.503
Br 0.915 0.028 0.888
Br 0.555 0.979 0.103
Br 0.344 0.522 0.611
Br 0.188 0.468 0.385
Br 0.618 0.298 0.216
Br 0.889 0.687 0.776
Br 0.334 0.796 0.284
Br 0.166 0.203 0.715
Cs has 9 Br at 3.55–4.10 Å; Sr has 6 Br at 2.95–3.07 Å; Mn has 6 Br at 2.58–2.87 Å; Hg has 4 Br at 2.54–2.91 Å; Pb has 6 Br at 2.80–3.21 Å.
Volume 34.87 Å³/atom. Energy +0.4 meV/atom.
By those neighbours, the Cs polyhedra share corners, edges and faces with one another and form a three-dimensional network; no two Sr share an anion; no two Mn share an anion; no two Hg share an anion; the Pb polyhedra share edges with one another and form isolated groups. All the bonds between cations and anions together form a three-dimensional network.

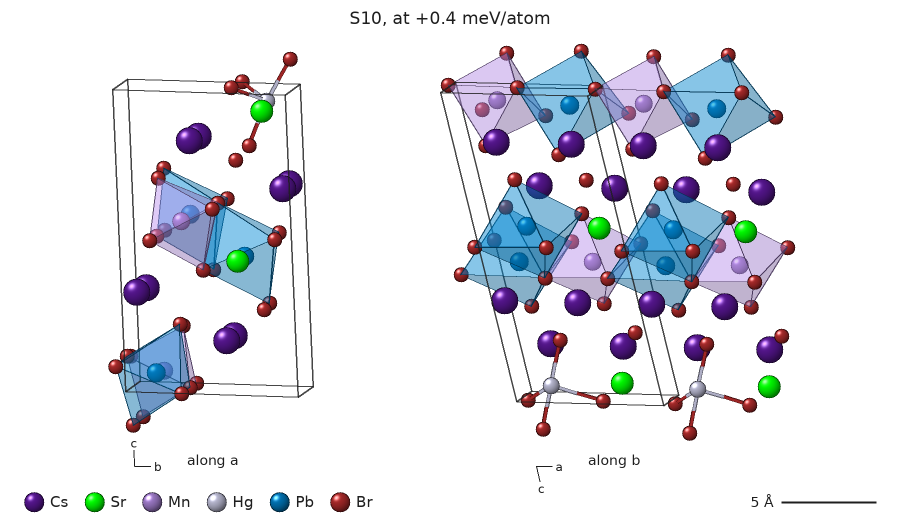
S10, at +0.4 meV/atom, seen along a (left) and along b (right), with its conventional cell outlined. Polyhedra are drawn round Mn and Pb, and the bonds of Cs and Sr are left out.

S11, with 40 atoms in the cell that was calculated:
P1; a 8.912, b 10.561, c 16.925, α 84.5, β 75.0, γ 65.2
Cs 0.923 0.082 0.328
Cs 0.576 0.925 0.677
Cs 0.753 0.581 0.168
Cs 0.749 0.411 0.832
Cs 0.410 0.090 0.327
Cs 0.077 0.921 0.676
Cs 0.247 0.580 0.170
Cs 0.257 0.422 0.830
Sr 0.817 0.666 0.441
Sr 0.326 0.659 0.441
Mn 0.271 0.165 0.050
Mn 0.677 0.336 0.561
Hg 0.240 0.831 0.948
Pb 0.760 0.160 0.060
Pb 0.738 0.834 0.935
Pb 0.170 0.339 0.568
Br 0.448 0.327 0.002
Br 0.042 0.671 0.003
Br 0.445 0.852 0.503
Br 0.018 0.177 0.505
Br 0.405 0.044 0.899
Br 0.128 0.962 0.088
Br 0.776 0.526 0.609
Br 0.698 0.454 0.403
Br 0.130 0.278 0.195
Br 0.368 0.723 0.805
Br 0.827 0.807 0.281
Br 0.667 0.216 0.701
Br 0.982 0.322 0.999
Br 0.550 0.653 0.001
Br 0.954 0.834 0.510
Br 0.549 0.178 0.504
Br 0.918 0.029 0.887
Br 0.552 0.983 0.105
Br 0.340 0.525 0.609
Br 0.190 0.468 0.388
Br 0.619 0.300 0.216
Br 0.889 0.690 0.778
Br 0.335 0.798 0.283
Br 0.166 0.204 0.718
Cs has 9 Br at 3.55–4.08 Å; Sr has 6 Br at 2.92–3.08 Å; Mn has 6 Br at 2.58–2.86 Å; Hg has 4 Br at 2.55–2.93 Å; Pb has 6 Br at 2.80–3.20 Å.
Volume 34.91 Å³/atom. Energy +0.4 meV/atom.
By those neighbours, the Cs polyhedra share corners, edges and faces with one another and form a three-dimensional network; the Sr polyhedra share edges with one another and form chains; no two Mn share an anion; no two Hg share an anion; the Pb polyhedra share edges with one another and form isolated groups. All the bonds between cations and anions together form a three-dimensional network.

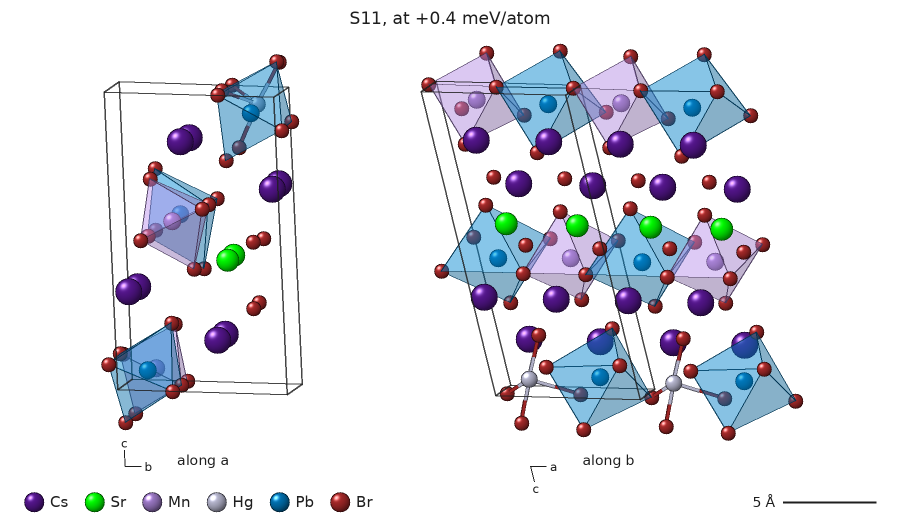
S11, at +0.4 meV/atom, seen along a (left) and along b (right), with its conventional cell outlined. Polyhedra are drawn round Mn and Pb, and the bonds of Cs and Sr are left out.

S12, with 40 atoms in the cell that was calculated:
P1; a 8.963, b 9.603, c 16.300, α 88.7, β 89.9, γ 89.9
Cs 0.122 0.580 0.332
Cs 0.370 0.426 0.660
Cs 0.123 0.080 0.181
Cs 0.375 0.913 0.825
Cs 0.626 0.580 0.338
Cs 0.881 0.421 0.670
Cs 0.628 0.081 0.179
Cs 0.878 0.914 0.821
Sr 0.376 0.664 0.065
Sr 0.625 0.331 0.934
Mn 0.114 0.843 0.546
Mn 0.879 0.167 0.442
Hg 0.376 0.172 0.449
Pb 0.125 0.328 0.939
Pb 0.635 0.848 0.558
Pb 0.879 0.656 0.064
Br 0.376 0.536 0.892
Br 0.137 0.460 0.119
Br 0.347 0.044 0.586
Br 0.097 0.975 0.402
Br 0.355 0.691 0.495
Br 0.101 0.330 0.497
Br 0.375 0.151 0.003
Br 0.120 0.835 0.998
Br 0.378 0.801 0.223
Br 0.132 0.201 0.784
Br 0.376 0.281 0.308
Br 0.132 0.731 0.691
Br 0.877 0.528 0.885
Br 0.617 0.454 0.110
Br 0.897 0.030 0.596
Br 0.659 0.988 0.394
Br 0.883 0.675 0.502
Br 0.645 0.320 0.504
Br 0.877 0.156 0.003
Br 0.634 0.834 0.998
Br 0.873 0.793 0.215
Br 0.620 0.194 0.775
Br 0.875 0.291 0.299
Br 0.625 0.698 0.715
Cs has 9 Br at 3.55–4.06 Å; Sr has 6 Br at 2.93–3.11 Å; Mn has 6 Br at 2.58–2.93 Å; Hg has 3 Br at 2.50–2.96 Å (uncounted ones from 3.01); Pb has 6 Br at 2.81–3.24 Å.
Volume 35.06 Å³/atom. Energy +0.5 meV/atom.
By those neighbours, the Cs polyhedra share corners, edges and faces with one another and form a three-dimensional network; the Sr polyhedra share edges with one another and form isolated groups; the Mn polyhedra share edges with one another and form isolated groups; no two Hg share an anion; the Pb polyhedra share edges with one another and form isolated groups. All the bonds between cations and anions together form a three-dimensional network.

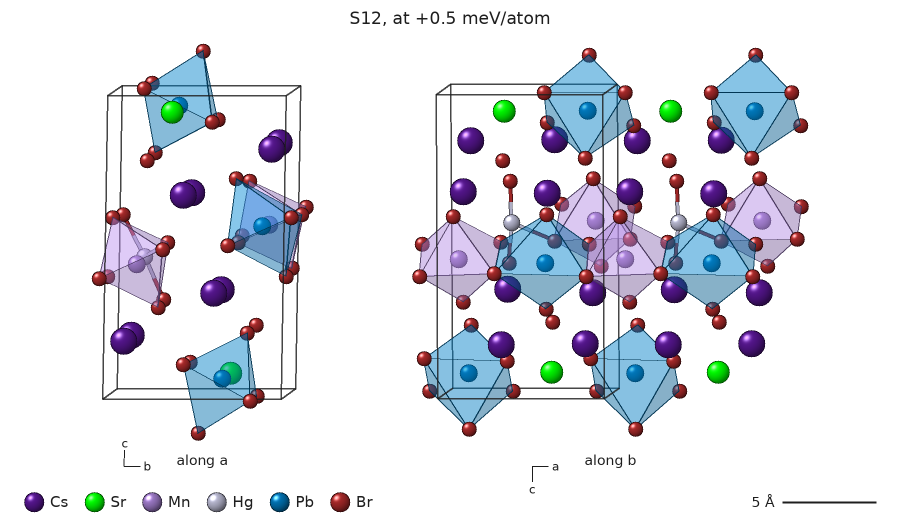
S12, at +0.5 meV/atom, seen along a (left) and along b (right), with its conventional cell outlined. Polyhedra are drawn round Mn and Pb, and the bonds of Cs and Sr are left out.

S13, with 40 atoms in the cell that was calculated:
P1; a 8.912, b 10.553, c 16.939, α 84.3, β 74.8, γ 65.2
Cs 0.674 0.077 0.824
Cs 0.840 0.909 0.172
Cs 0.501 0.589 0.670
Cs 0.001 0.427 0.328
Cs 0.172 0.081 0.825
Cs 0.329 0.917 0.169
Cs 0.992 0.581 0.671
Cs 0.494 0.424 0.330
Sr 0.481 0.848 0.441
Sr 0.434 0.335 0.060
Mn 0.573 0.663 0.938
Mn 0.975 0.835 0.451
Hg 0.999 0.180 0.550
Pb 0.926 0.338 0.061
Pb 0.077 0.656 0.932
Pb 0.511 0.169 0.566
Br 0.915 0.205 0.214
Br 0.581 0.788 0.799
Br 0.627 0.704 0.282
Br 0.883 0.278 0.695
Br 0.699 0.354 0.497
Br 0.803 0.674 0.500
Br 0.703 0.822 0.995
Br 0.807 0.148 0.999
Br 0.475 0.472 0.891
Br 0.062 0.532 0.113
Br 0.336 0.972 0.611
Br 0.124 0.040 0.411
Br 0.421 0.193 0.219
Br 0.084 0.797 0.783
Br 0.118 0.726 0.305
Br 0.361 0.312 0.723
Br 0.208 0.329 0.495
Br 0.264 0.680 0.502
Br 0.232 0.820 0.994
Br 0.296 0.164 0.993
Br 0.907 0.477 0.887
Br 0.553 0.547 0.096
Br 0.844 0.962 0.600
Br 0.695 0.021 0.396
Cs has 9 Br at 3.54–4.11 Å; Sr has 6 Br at 2.93–3.13 Å; Mn has 6 Br at 2.58–2.92 Å; Hg has 4 Br at 2.55–2.85 Å; Pb has 6 Br at 2.81–3.20 Å.
Volume 34.89 Å³/atom. Energy +0.5 meV/atom.
By those neighbours, the Cs polyhedra share corners, edges and faces with one another and form a three-dimensional network; no two Sr share an anion; no two Mn share an anion; no two Hg share an anion; the Pb polyhedra share edges with one another and form isolated groups. All the bonds between cations and anions together form a three-dimensional network.

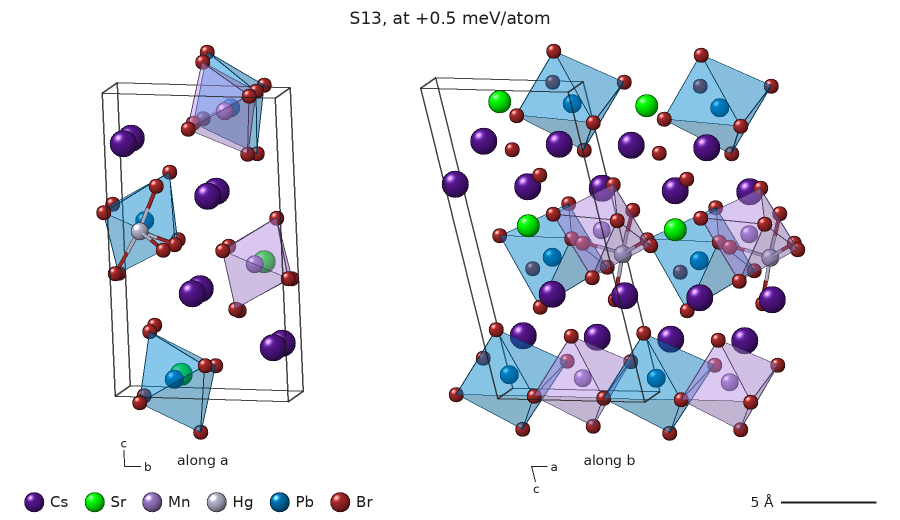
S13, at +0.5 meV/atom, seen along a (left) and along b (right), with its conventional cell outlined. Polyhedra are drawn round Mn and Pb, and the bonds of Cs and Sr are left out.

S242, with 40 atoms in the cell that was calculated:
P1; a 11.157, b 11.349, c 11.376, α 89.4, β 89.9, γ 89.8
Cs 0.886 0.865 0.392
Cs 0.884 0.861 0.864
Cs 0.380 0.406 0.396
Cs 0.377 0.407 0.872
Cs 0.885 0.403 0.862
Cs 0.888 0.412 0.405
Cs 0.375 0.851 0.859
Cs 0.379 0.863 0.395
Sr 0.633 0.131 0.133
Sr 0.132 0.132 0.133
Mn 0.132 0.633 0.631
Mn 0.632 0.633 0.631
Hg 0.131 0.632 0.133
Pb 0.631 0.133 0.634
Pb 0.633 0.632 0.131
Pb 0.133 0.133 0.633
Br 0.882 0.132 0.560
Br 0.701 0.879 0.132
Br 0.708 0.138 0.881
Br 0.883 0.173 0.210
Br 0.629 0.867 0.632
Br 0.556 0.129 0.386
Br 0.383 0.630 0.629
Br 0.181 0.399 0.133
Br 0.131 0.631 0.865
Br 0.371 0.682 0.133
Br 0.132 0.398 0.632
Br 0.131 0.635 0.397
Br 0.893 0.577 0.129
Br 0.634 0.399 0.631
Br 0.634 0.635 0.395
Br 0.880 0.637 0.632
Br 0.565 0.384 0.130
Br 0.631 0.631 0.867
Br 0.382 0.077 0.068
Br 0.134 0.869 0.630
Br 0.206 0.132 0.384
Br 0.382 0.136 0.714
Br 0.081 0.863 0.130
Br 0.059 0.135 0.883
Cs has 8 to 10 Br at 3.51–4.39 Å (uncounted ones from 4.33); Sr has 6 Br at 2.95–3.10 Å; Mn has 6 Br at 2.66–2.81 Å; Hg has 6 Br at 2.68–3.05 Å; Pb has 6 Br at 2.90–3.02 Å.
Volume 36.01 Å³/atom. Energy +9.8 meV/atom.
By those neighbours, the Cs polyhedra share corners, edges and faces with one another and form a three-dimensional network; the Sr polyhedra share corners with one another and form chains; the Mn polyhedra share corners with one another and form chains; no two Hg share an anion; the Pb polyhedra share corners with one another and form isolated groups and chains. All the bonds between cations and anions together form a three-dimensional network.

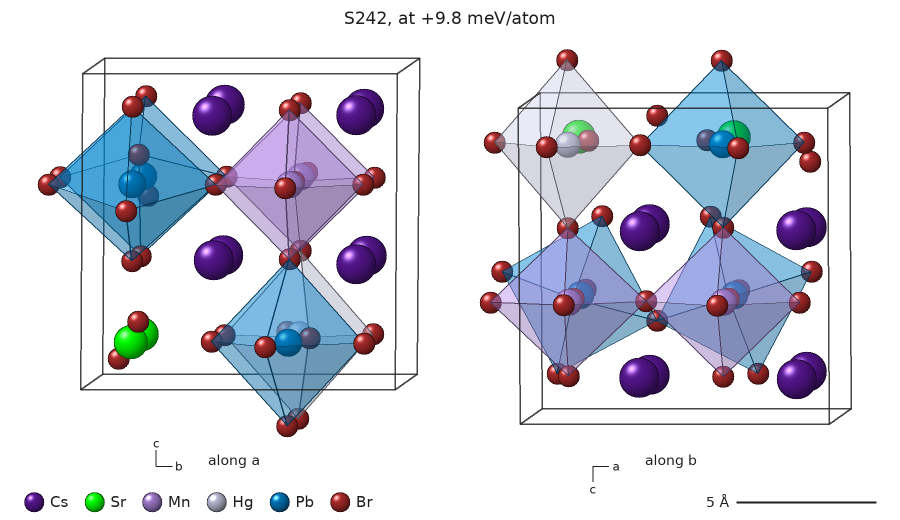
S242, at +9.8 meV/atom, seen along a (left) and along b (right), with its conventional cell outlined. Polyhedra are drawn round Mn, Hg and Pb, and the bonds of Cs and Sr are left out.

S369, with 40 atoms in the cell that was calculated:
Pm; a 13.418, b 7.902, c 14.490, α 90.0, β 107.2, γ 90.0
Cs 1b 0.194 0.500 0.662
Cs 1b 0.813 0.500 0.361
Cs 1a 0.135 0.000 0.917
Cs 1a 0.900 0.000 0.138
Cs 1a 0.718 0.000 0.623
Cs 1a 0.287 0.000 0.342
Cs 1b 0.634 0.500 0.914
Cs 1b 0.374 0.500 0.097
Sr 1a 0.599 0.000 0.263
Sr 1b 0.485 0.500 0.501
Mn 1b 0.104 0.500 0.252
Mn 1b 0.001 0.500 0.009
Hg 1a 0.391 0.000 0.711
Pb 1b 0.897 0.500 0.749
Pb 1a 0.502 0.000 0.985
Pb 1a 0.024 0.000 0.500
Br 2c 0.072 0.737 0.369
Br 1a 0.194 0.000 0.696
Br 2c 0.935 0.744 0.602
Br 2c 0.375 0.267 0.882
Br 1b 0.115 0.500 0.884
Br 1a 0.826 0.000 0.356
Br 2c 0.642 0.740 0.129
Br 1b 0.901 0.500 0.141
Br 2c 0.591 0.249 0.411
Br 1b 0.667 0.500 0.679
Br 2c 0.364 0.241 0.571
Br 2c 0.877 0.744 0.899
Br 1a 0.586 0.000 0.805
Br 1b 0.308 0.500 0.319
Br 2c 0.126 0.264 0.120
Br 1a 0.380 0.000 0.127
Cs has 7 to 11 Br at 3.52–4.37 Å (uncounted ones from 4.42); Sr has 6 Br at 2.95–3.02 Å; Mn has 6 Br at 2.63–2.75 Å; Hg has 4 Br at 2.56–2.74 Å; Pb has 6 Br at 2.84–3.13 Å.
Volume 36.69 Å³/atom. Energy +13.9 meV/atom.
By those neighbours, the Cs polyhedra share corners, edges and faces with one another and form a three-dimensional network; the Sr polyhedra share corners with one another and form chains; the Mn polyhedra share faces with one another and form isolated groups; no two Hg share an anion; the Pb polyhedra share corners with one another and form isolated groups and chains. All the bonds between cations and anions together form a three-dimensional network.

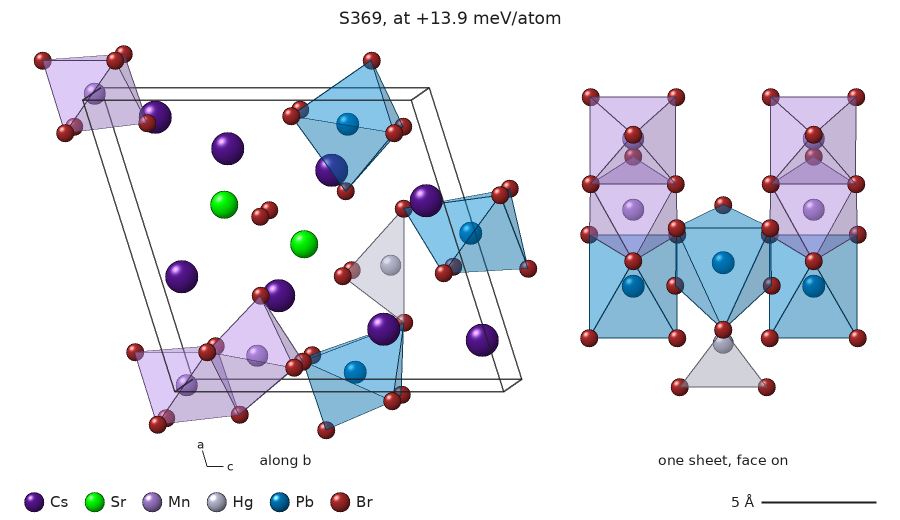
S369, at +13.9 meV/atom, seen along b (left) and as one sheet, face on (right), with its conventional cell outlined. Polyhedra are drawn round Mn, Hg and Pb, and the bonds of Cs and Sr are left out.

S446, with 40 atoms in the cell that was calculated:
P1; a 11.342, b 11.367, c 13.766, α 66.3, β 65.8, γ 89.9
Cs 0.137 0.175 0.978
Cs 0.878 0.841 0.512
Cs 0.132 0.634 0.989
Cs 0.866 0.340 0.528
Cs 0.655 0.636 0.002
Cs 0.335 0.345 0.505
Cs 0.668 0.153 0.997
Cs 0.333 0.867 0.496
Sr 0.497 0.999 0.755
Sr 0.244 0.747 0.249
Mn 0.262 0.251 0.235
Mn 0.003 0.501 0.749
Hg 0.003 0.996 0.745
Pb 0.750 0.752 0.249
Pb 0.758 0.249 0.255
Pb 0.502 0.505 0.747
Br 0.029 0.299 0.233
Br 0.677 0.483 0.290
Br 0.498 0.720 0.813
Br 0.269 0.995 0.702
Br 0.499 0.281 0.693
Br 0.819 0.021 0.213
Br 0.970 0.665 0.298
Br 0.733 0.005 0.798
Br 0.394 0.330 0.007
Br 0.680 0.084 0.501
Br 0.880 0.405 0.987
Br 0.083 0.115 0.518
Br 0.518 0.816 0.203
Br 0.200 0.004 0.274
Br 0.012 0.263 0.759
Br 0.770 0.488 0.737
Br 0.986 0.739 0.740
Br 0.296 0.488 0.231
Br 0.472 0.203 0.276
Br 0.237 0.522 0.758
Br 0.927 0.882 0.972
Br 0.135 0.603 0.511
Br 0.294 0.904 0.002
Br 0.602 0.694 0.494
Cs has 8 to 10 Br at 3.51–4.27 Å (uncounted ones from 4.29); Sr has 6 Br at 2.93–3.09 Å; Mn has 5 or 6 Br at 2.60–2.72 Å; Hg has 5 Br at 2.59–2.96 Å; Pb has 6 Br at 2.86–3.16 Å.
Volume 36.37 Å³/atom. Energy +15.2 meV/atom.
By those neighbours, the Cs polyhedra share corners, edges and faces with one another and form a three-dimensional network; the Sr polyhedra share corners with one another and form isolated groups; no two Mn share an anion; no two Hg share an anion; the Pb polyhedra share corners with one another and form chains. All the bonds between cations and anions together form a three-dimensional network.

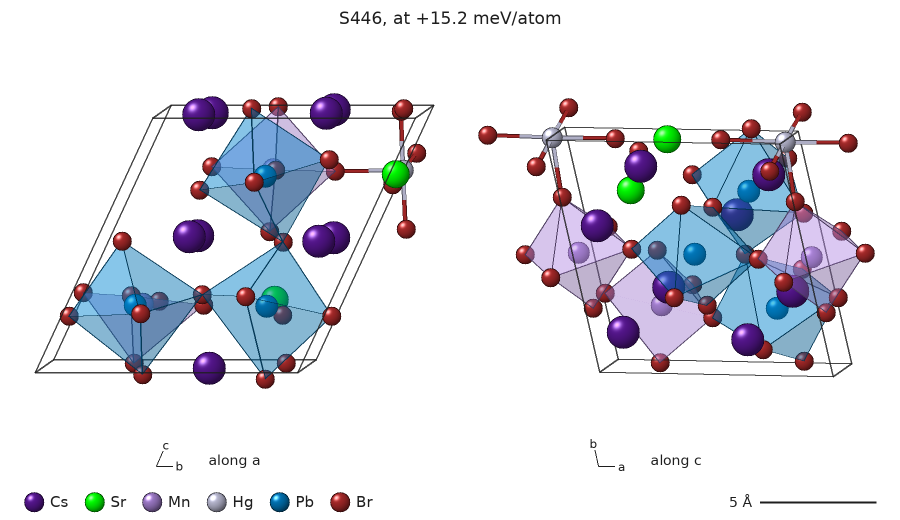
S446, at +15.2 meV/atom, seen along a (left) and along c (right), with its conventional cell outlined. Polyhedra are drawn round Mn and Pb, and the bonds of Cs and Sr are left out.

S594, with 40 atoms in the cell that was calculated:
P1; a 11.748, b 12.554, c 12.680, α 77.2, β 62.4, γ 62.1
Cs 0.234 0.033 0.004
Cs 0.490 0.010 0.491
Cs 0.515 0.487 0.983
Cs 0.761 0.472 0.505
Cs 0.729 0.034 0.003
Cs 0.008 0.010 0.492
Cs 0.015 0.487 0.983
Cs 0.263 0.472 0.504
Sr 0.753 0.750 0.745
Sr 0.002 0.742 0.253
Mn 0.006 0.251 0.738
Mn 0.246 0.257 0.251
Hg 0.504 0.243 0.747
Pb 0.242 0.760 0.756
Pb 0.498 0.756 0.248
Pb 0.752 0.252 0.244
Br 0.408 0.468 0.717
Br 0.344 0.809 0.503
Br 0.495 0.757 0.752
Br 0.587 0.505 0.320
Br 0.660 0.683 0.998
Br 0.748 0.752 0.252
Br 0.582 0.024 0.811
Br 0.652 0.196 0.500
Br 0.776 0.243 0.744
Br 0.912 0.999 0.177
Br 0.864 0.294 0.978
Br 0.006 0.256 0.252
Br 0.909 0.488 0.695
Br 0.834 0.834 0.498
Br 0.995 0.757 0.753
Br 0.101 0.482 0.316
Br 0.164 0.671 0.002
Br 0.248 0.752 0.252
Br 0.093 0.010 0.804
Br 0.146 0.208 0.501
Br 0.237 0.243 0.744
Br 0.381 0.026 0.214
Br 0.342 0.296 0.020
Br 0.487 0.256 0.252
Cs has 9 or 10 Br at 3.57–4.24 Å; Sr has 6 Br at 2.91–3.13 Å; Mn has 6 Br at 2.60–2.85 Å; Hg has 3 Br at 2.51–2.84 Å; Pb has 6 Br at 2.82–3.28 Å.
Volume 36.62 Å³/atom. Energy +18.5 meV/atom.
By those neighbours, the Cs polyhedra share corners, edges and faces with one another and form a three-dimensional network; the Sr polyhedra share corners with one another and form isolated groups; the Mn polyhedra share corners with one another and form isolated groups; no two Hg share an anion; the Pb polyhedra share corners with one another and form isolated groups. All the bonds between cations and anions together form a three-dimensional network.

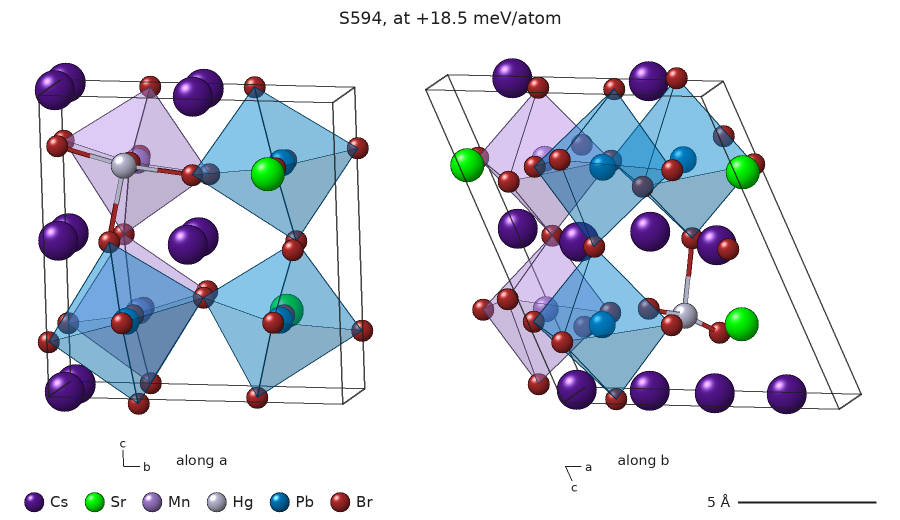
S594, at +18.5 meV/atom, seen along a (left) and along b (right), with its conventional cell outlined. Polyhedra are drawn round Mn and Pb, and the bonds of Cs and Sr are left out.

S754, with 40 atoms in the cell that was calculated:
Cm; a 22.715, b 11.573, c 12.586, α 90.0, β 116.8, γ 90.0
Cs 4b 0.712 0.270 0.271
Cs 4b 0.854 0.264 0.814
Cs 4b 0.975 0.274 0.282
Cs 4b 0.598 0.763 0.819
Sr 2a 0.667 0.000 0.545
Sr 2a 0.785 0.000 0.061
Mn 2a 0.788 0.500 0.048
Mn 2a 0.532 0.000 0.046
Hg 2a 0.533 0.500 0.043
Pb 2a 0.654 0.500 0.548
Pb 2a 0.909 0.500 0.546
Pb 2a 0.910 0.000 0.548
Br 2a 0.775 0.500 0.526
Br 2a 0.849 0.500 0.283
Br 4b 0.531 0.232 0.044
Br 2a 0.907 0.500 0.045
Br 2a 0.969 0.500 0.809
Br 4b 0.657 0.252 0.521
Br 2a 0.533 0.000 0.533
Br 2a 0.595 0.000 0.280
Br 4b 0.790 0.261 0.051
Br 2a 0.648 0.000 0.039
Br 2a 0.705 0.000 0.802
Br 4b 0.919 0.250 0.567
Br 2a 0.811 0.000 0.637
Br 2a 0.805 0.000 0.314
Br 2a 0.910 0.000 0.041
Br 2a 0.000 0.000 0.824
Br 2a 0.506 0.500 0.450
Br 2a 0.599 0.500 0.265
Br 2a 0.674 0.500 0.045
Br 2a 0.728 0.500 0.805
Cs has 10 or 11 Br at 3.65–4.33 Å; Sr has 6 Br at 2.93–3.03 Å; Mn has 6 Br at 2.59–2.82 Å; Hg has 3 Br at 2.50–2.79 Å; Pb has 6 Br at 2.83–3.20 Å.
Volume 36.93 Å³/atom. Energy +22.2 meV/atom.
By those neighbours, the Cs polyhedra share corners, edges and faces with one another and form a three-dimensional network; the Sr polyhedra share corners with one another and form isolated groups; the Mn polyhedra share corners with one another and form isolated groups; no two Hg share an anion; the Pb polyhedra share corners with one another and form sheets. All the bonds between cations and anions together form a three-dimensional network.

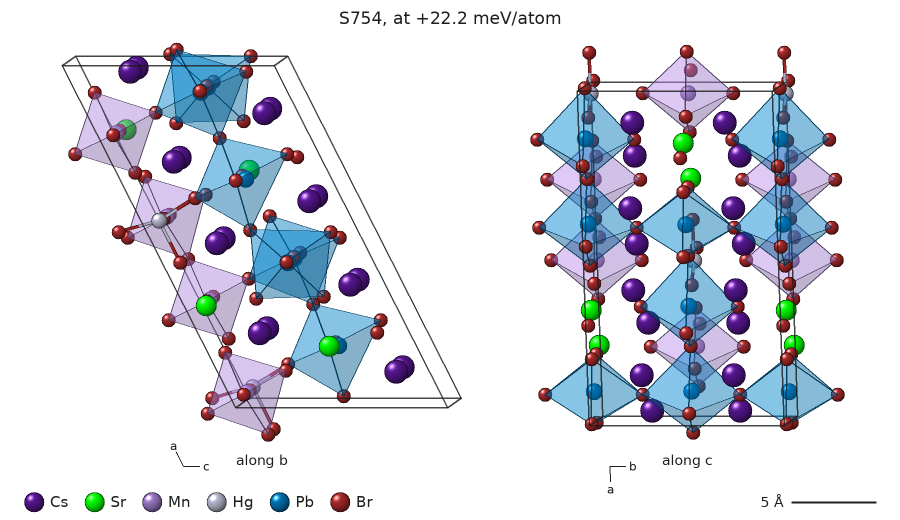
S754, at +22.2 meV/atom, seen along b (left) and along c (right), with its conventional cell outlined. Polyhedra are drawn round Mn and Pb, and the bonds of Cs and Sr are left out.

S839, with 40 atoms in the cell that was calculated:
P1; a 11.550, b 12.607, c 12.659, α 113.1, β 117.1, γ 90.0
Cs 0.427 0.909 0.356
Cs 0.321 0.403 0.138
Cs 0.200 0.925 0.892
Cs 0.070 0.407 0.603
Cs 0.929 0.909 0.356
Cs 0.817 0.403 0.138
Cs 0.693 0.925 0.892
Cs 0.533 0.407 0.603
Sr 0.873 0.171 0.746
Sr 0.747 0.659 0.494
Mn 0.238 0.647 0.477
Mn 0.123 0.166 0.246
Hg 0.622 0.163 0.246
Pb 0.998 0.667 0.996
Pb 0.489 0.657 0.978
Pb 0.365 0.144 0.729
Br 0.075 0.931 0.149
Br 0.114 0.610 0.228
Br 0.248 0.668 0.995
Br 0.897 0.421 0.795
Br 0.005 0.170 0.010
Br 0.132 0.164 0.763
Br 0.791 0.914 0.582
Br 0.890 0.734 0.780
Br 0.003 0.648 0.481
Br 0.702 0.403 0.403
Br 0.730 0.132 0.459
Br 0.891 0.163 0.249
Br 0.554 0.916 0.108
Br 0.608 0.621 0.217
Br 0.747 0.669 0.994
Br 0.421 0.399 0.842
Br 0.513 0.179 0.025
Br 0.631 0.164 0.763
Br 0.282 0.882 0.563
Br 0.360 0.671 0.721
Br 0.478 0.648 0.481
Br 0.189 0.404 0.377
Br 0.244 0.163 0.488
Br 0.358 0.163 0.249
Cs has 9 to 12 Br at 3.65–4.44 Å (uncounted ones from 4.40); Sr has 6 Br at 2.91–3.05 Å; Mn has 6 Br at 2.63–2.76 Å; Hg has 6 Br at 2.59–3.09 Å; Pb has 6 Br at 2.83–3.16 Å.
Volume 36.83 Å³/atom. Energy +23.7 meV/atom.
By those neighbours, the Cs polyhedra share corners, edges and faces with one another and form a three-dimensional network; the Sr polyhedra share corners with one another and form isolated groups; the Mn polyhedra share corners with one another and form isolated groups; no two Hg share an anion; the Pb polyhedra share corners with one another and form chains. All the bonds between cations and anions together form a three-dimensional network.

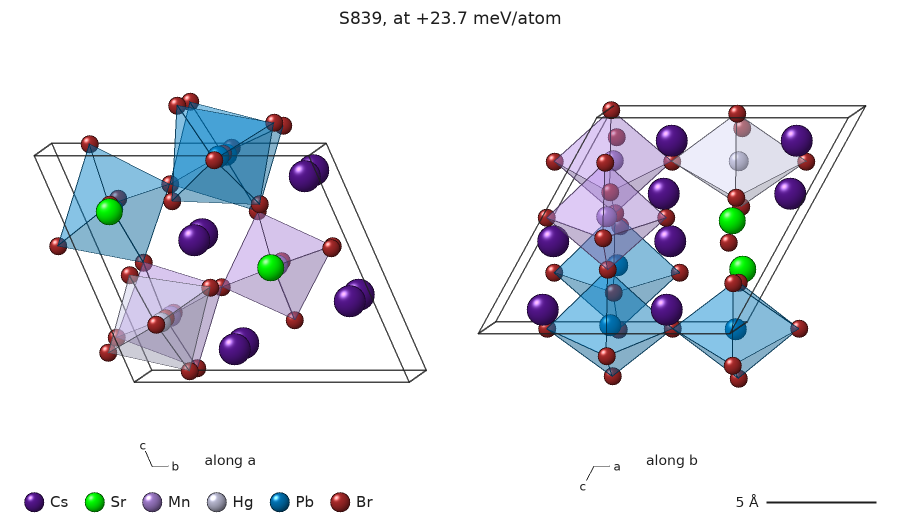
S839, at +23.7 meV/atom, seen along a (left) and along b (right), with its conventional cell outlined. Polyhedra are drawn round Mn, Hg and Pb, and the bonds of Cs and Sr are left out.

The lowest state's formation energy from the elements is -1.660 eV per atom. It lies at +18.9 meV/atom against the lowest mixture of the competing phases that were tried. At 0 K in this potential, Cs8Sr2Mn2HgPb3Br24 is unstable against decomposition into CsMnBr3, CsPbBr3, Cs2HgBr4 and CsSr2Br5. In this potential, at 100, 200 and 300 K Cs8Sr2Mn2HgPb3Br24 is unstable, and would split into Cs2HgBr4, CsMnBr3, CsPbBr3 and CsSr2Br5; at 450 K it is unstable, and would split into Cs4Pb3Br10, CsHgBr3, CsMnBr3 and CsSr2Br5; at 600, 750 and 900 K it is unstable, and would split into Cs4Pb3Br10, CsMnBr3, CsSrBr3 and HgBr2 gas.
